# Photoelasticity: CrGaS3O12, polymorph F1

The nominal charges in CrGaS3O12 are Cr +3, Ga +3, S +6 and O -2.

## Ordering F1-1 (R-3)

It stands for 51% of the polymorph at 300 K. Its modes are its own, so what follows isn't averaged with other orderings.

The modes are from r²SCAN+rVV10 with a Hubbard U of 3.38 eV on Cr, and the response to a field from HSE06, in our DFT code. The log of the vibrations tells of the spins and the U.

A strain changes the refractive indices. The photoelastic tensor p is the slope of the inverse of ε∞ against the strain.

The relaxed cell was strained in each of the six ways, in both senses, with the atoms held at their fractional places. The stress in GPa, positive in tension, and the forces in eV/Å are from r²SCAN+rVV10 with a Hubbard U of 3.38 eV on Cr on a mesh of 4×4×4 k-points. ε∞ is from HSE06 on a mesh of 3×3×2. Shears are engineering strains, and tensors are listed as xx, yy, zz, yz, xz and xy. Our DFT code returned:

```
strain xx +1%
stress 3.6434 0.9007 1.0321 0.0839 0.0311 -0.0031
ε∞ 2.792089 2.770414 2.736047 0.001889 0.000603 -0.001923
O1 -0.04187 -0.01284 -0.01967
O2 0.04758 -0.01565 -0.09249
O3 -0.00279 -0.02295 -0.01280
O4 -0.27360 0.15586 0.05968
O5 0.55943 0.13804 0.09871
O6 0.03737 -0.02920 -0.03187
O7 -0.03672 -0.02518 -0.01805
O8 -0.49007 -0.20113 0.01734
O9 0.38702 -0.18453 0.01831
O10 0.23357 -0.04650 -0.15088
O11 -0.11597 -0.08754 -0.09706
O12 -0.08805 -0.00616 0.03944
O13 0.03672 0.02518 0.01805
O14 0.49007 0.20113 -0.01734
O15 -0.38702 0.18453 -0.01831
O16 0.11597 0.08754 0.09706
O17 0.08805 0.00616 -0.03944
O18 -0.23357 0.04650 0.15088
O19 -0.04758 0.01565 0.09249
O20 0.00279 0.02295 0.01280
O21 0.04187 0.01284 0.01967
O22 0.27360 -0.15586 -0.05968
O23 -0.55943 -0.13804 -0.09871
O24 -0.03737 0.02920 0.03187
S1 0.29595 0.28856 -0.04748
S2 -0.02628 0.20595 -0.02436
S3 0.34355 0.17249 0.26340
S4 0.02628 -0.20595 0.02436
S5 -0.34355 -0.17249 -0.26340
S6 -0.29595 -0.28856 0.04748
Cr1 -0.01095 -0.00081 0.00756
Cr2 0.01095 0.00081 -0.00756
Ga1 0.00630 0.02160 -0.02792
Ga2 -0.00630 -0.02160 0.02792

strain xx -1%
stress -3.9004 -0.9828 -1.1144 -0.0883 -0.0316 -0.0035
ε∞ 2.749607 2.768654 2.736613 -0.001691 -0.000197 0.001632
O1 0.03962 0.01593 0.01918
O2 -0.04171 0.01257 0.09204
O3 0.00724 0.02542 0.01382
O4 0.28605 -0.16684 -0.06819
O5 -0.60972 -0.15281 -0.11071
O6 -0.03917 0.02347 0.03244
O7 0.03907 0.02648 0.01878
O8 0.53275 0.22305 -0.01928
O9 -0.41683 0.20538 -0.02300
O10 -0.24603 0.05015 0.16061
O11 0.11523 0.09246 0.09956
O12 0.09277 0.00816 -0.04343
O13 -0.03907 -0.02648 -0.01878
O14 -0.53275 -0.22305 0.01928
O15 0.41683 -0.20538 0.02300
O16 -0.11523 -0.09246 -0.09956
O17 -0.09277 -0.00816 0.04343
O18 0.24603 -0.05015 -0.16061
O19 0.04171 -0.01257 -0.09204
O20 -0.00724 -0.02542 -0.01381
O21 -0.03962 -0.01593 -0.01917
O22 -0.28605 0.16684 0.06819
O23 0.60972 0.15281 0.11071
O24 0.03917 -0.02346 -0.03244
S1 -0.33762 -0.31580 0.04736
S2 0.04509 -0.23541 0.02189
S3 -0.38180 -0.18620 -0.29050
S4 -0.04509 0.23541 -0.02189
S5 0.38180 0.18620 0.29050
S6 0.33762 0.31580 -0.04736
Cr1 0.01174 0.00059 -0.00774
Cr2 -0.01174 -0.00059 0.00774
Ga1 -0.00535 -0.01962 0.02718
Ga2 0.00535 0.01962 -0.02718

strain yy +1%
stress 0.9026 3.6416 1.0321 -0.0841 -0.0313 -0.0031
ε∞ 2.771436 2.791025 2.736044 -0.001607 -0.000231 0.001686
O1 0.00289 -0.01251 -0.06447
O2 -0.00635 -0.00482 0.00892
O3 0.00171 0.06809 -0.06943
O4 -0.20828 0.21989 0.02684
O5 -0.00577 0.09079 -0.01506
O6 -0.11623 -0.56679 0.11472
O7 0.03675 0.63647 0.02963
O8 -0.04630 -0.10866 -0.00541
O9 0.15287 -0.12827 -0.00661
O10 0.03627 0.03004 0.01127
O11 -0.03384 -0.14048 -0.04301
O12 -0.03350 0.24763 -0.17675
O13 -0.03675 -0.63647 -0.02963
O14 0.04630 0.10866 0.00541
O15 -0.15287 0.12827 0.00661
O16 0.03384 0.14048 0.04301
O17 0.03350 -0.24763 0.17675
O18 -0.03627 -0.03004 -0.01127
O19 0.00635 0.00482 -0.00892
O20 -0.00171 -0.06809 0.06943
O21 -0.00289 0.01251 0.06447
O22 0.20828 -0.21989 -0.02684
O23 0.00577 -0.09079 0.01506
O24 0.11623 0.56679 -0.11472
S1 -0.18948 -0.00261 0.17553
S2 -0.27505 -0.24264 0.15249
S3 -0.15997 -0.40262 -0.13642
S4 0.27505 0.24264 -0.15249
S5 0.15997 0.40262 0.13642
S6 0.18948 0.00261 -0.17553
Cr1 0.01084 0.00072 0.00756
Cr2 -0.01084 -0.00072 -0.00756
Ga1 -0.00595 -0.02216 -0.02793
Ga2 0.00595 0.02216 0.02793

strain yy -1%
stress -0.9805 -3.9028 -1.1143 0.0881 0.0313 -0.0035
ε∞ 2.769648 2.748652 2.736616 0.001953 0.000539 -0.001856
O1 -0.00949 0.00969 0.06334
O2 0.00425 0.00134 -0.00901
O3 0.00134 -0.06566 0.07071
O4 0.21832 -0.22345 -0.02703
O5 0.00590 -0.08964 0.01233
O6 0.13108 0.61846 -0.13175
O7 -0.04179 -0.70754 -0.03467
O8 0.05073 0.11070 0.00383
O9 -0.16007 0.12972 0.00734
O10 -0.03691 -0.03788 -0.01678
O11 0.03619 0.14377 0.04379
O12 0.03716 -0.25973 0.18971
O13 0.04179 0.70754 0.03467
O14 -0.05073 -0.11070 -0.00383
O15 0.16007 -0.12972 -0.00734
O16 -0.03619 -0.14377 -0.04379
O17 -0.03716 0.25973 -0.18971
O18 0.03691 0.03788 0.01678
O19 -0.00425 -0.00134 0.00901
O20 -0.00134 0.06566 -0.07071
O21 0.00949 -0.00969 -0.06334
O22 -0.21832 0.22345 0.02703
O23 -0.00590 0.08964 -0.01233
O24 -0.13108 -0.61846 0.13175
S1 0.19151 0.00589 -0.19438
S2 0.29578 0.27885 -0.16911
S3 0.17497 0.47321 0.14222
S4 -0.29578 -0.27885 0.16911
S5 -0.17497 -0.47321 -0.14222
S6 -0.19151 -0.00589 0.19438
Cr1 -0.01186 -0.00068 -0.00774
Cr2 0.01186 0.00068 0.00774
Ga1 0.00573 0.01903 0.02719
Ga2 -0.00573 -0.01903 -0.02719

strain zz +1%
stress 1.0259 1.0259 3.5413 0.0000 0.0000 0.0000
ε∞ 2.769053 2.768026 2.756855 0.000144 0.000186 -0.000098
O1 -0.11140 -0.16754 -0.45988
O2 0.20080 -0.01271 -0.45988
O3 -0.08939 0.18025 -0.45988
O4 -0.02445 0.00788 0.00252
O5 0.01906 0.01723 0.00252
O6 0.00540 -0.02511 0.00252
O7 -0.04641 -0.03478 -0.06893
O8 0.05332 -0.02280 -0.06893
O9 -0.00692 0.05758 -0.06893
O10 0.16842 -0.04373 -0.24454
O11 -0.12210 -0.12399 -0.24456
O12 -0.04634 0.16773 -0.24455
O13 0.04641 0.03478 0.06893
O14 -0.05332 0.02280 0.06893
O15 0.00692 -0.05758 0.06893
O16 0.12210 0.12399 0.24456
O17 0.04634 -0.16773 0.24455
O18 -0.16842 0.04373 0.24454
O19 -0.20080 0.01271 0.45988
O20 0.08939 -0.18025 0.45988
O21 0.11140 0.16754 0.45988
O22 0.02445 -0.00788 -0.00252
O23 -0.01906 -0.01723 -0.00252
O24 -0.00540 0.02511 -0.00252
S1 -0.17396 -0.32660 -0.17370
S2 0.36983 0.01265 -0.17370
S3 -0.19586 0.31396 -0.17371
S4 -0.36983 -0.01265 0.17370
S5 0.19586 -0.31396 0.17371
S6 0.17396 0.32660 0.17370
Cr1 -0.00001 0.00001 0.09299
Cr2 0.00001 -0.00001 -0.09299
Ga1 0.00000 0.00000 0.07994
Ga2 0.00000 0.00000 -0.07994

strain zz -1%
stress -1.1208 -1.1207 -3.7494 0.0000 0.0000 0.0000
ε∞ 2.772036 2.771049 2.716310 0.000143 0.000184 -0.000095
O1 0.11917 0.18642 0.49855
O2 -0.22103 0.01000 0.49855
O3 0.10186 -0.19641 0.49855
O4 0.02169 -0.00662 -0.00332
O5 -0.01657 -0.01547 -0.00331
O6 -0.00511 0.02210 -0.00332
O7 0.04747 0.03675 0.07178
O8 -0.05556 0.02274 0.07178
O9 0.00809 -0.05949 0.07178
O10 -0.18191 0.04498 0.25818
O11 0.12989 0.13505 0.25816
O12 0.05201 -0.18002 0.25818
O13 -0.04747 -0.03675 -0.07178
O14 0.05556 -0.02274 -0.07178
O15 -0.00809 0.05949 -0.07178
O16 -0.12989 -0.13505 -0.25816
O17 -0.05201 0.18002 -0.25818
O18 0.18191 -0.04498 -0.25818
O19 0.22103 -0.01000 -0.49855
O20 -0.10186 0.19641 -0.49855
O21 -0.11917 -0.18642 -0.49855
O22 -0.02169 0.00662 0.00332
O23 0.01657 0.01547 0.00331
O24 0.00511 -0.02209 0.00332
S1 0.17864 0.35944 0.19523
S2 -0.40060 -0.02501 0.19523
S3 0.22197 -0.33443 0.19523
S4 0.40060 0.02501 -0.19523
S5 -0.22197 0.33443 -0.19523
S6 -0.17864 -0.35944 -0.19523
Cr1 -0.00001 0.00001 -0.09340
Cr2 0.00001 -0.00001 0.09340
Ga1 0.00000 0.00000 -0.08054
Ga2 0.00000 0.00000 0.08054

strain yz +2%
stress 0.1279 -0.2554 -0.0917 3.0017 -0.0092 -0.0622
ε∞ 2.773019 2.767683 2.736694 0.019611 0.002028 -0.000611
O1 -0.09160 -0.26999 -0.38582
O2 0.01429 -0.10444 -0.06374
O3 0.12107 -0.28977 0.48159
O4 -0.12673 0.06888 0.07700
O5 0.08996 -0.01150 0.07892
O6 0.05016 0.21924 -0.15356
O7 0.00675 0.11264 0.11263
O8 0.08557 0.03263 -0.10639
O9 -0.02798 -0.00307 0.00746
O10 0.15511 -0.04470 -0.11536
O11 -0.25879 -0.17359 -0.35590
O12 0.07044 -0.49978 0.49572
O13 -0.00675 -0.11264 -0.11263
O14 -0.08557 -0.03263 0.10639
O15 0.02798 0.00307 -0.00746
O16 0.25879 0.17359 0.35590
O17 -0.07044 0.49978 -0.49572
O18 -0.15511 0.04470 0.11536
O19 -0.01429 0.10444 0.06374
O20 -0.12107 0.28977 -0.48159
O21 0.09160 0.26999 0.38582
O22 0.12673 -0.06888 -0.07700
O23 -0.08996 0.01150 -0.07892
O24 -0.05016 -0.21923 0.15356
S1 -0.35293 0.40902 -0.72949
S2 0.42278 0.27069 0.06241
S3 -0.04377 -0.36051 0.65842
S4 -0.42278 -0.27069 -0.06241
S5 0.04377 0.36051 -0.65843
S6 0.35293 -0.40902 0.72949
Cr1 -0.02160 0.02566 -0.00223
Cr2 0.02160 -0.02566 0.00223
Ga1 0.02853 -0.00831 -0.00017
Ga2 -0.02853 0.00831 0.00017

strain yz -2%
stress -0.2165 0.0887 -0.0910 -2.9863 -0.0092 0.0629
ε∞ 2.768376 2.772359 2.736714 -0.019237 -0.001780 0.000481
O1 0.09360 0.28323 0.41638
O2 -0.01889 0.09551 0.06499
O3 -0.10917 0.27623 -0.44959
O4 0.13017 -0.06394 -0.07333
O5 -0.08535 0.01194 -0.07730
O6 -0.04471 -0.20986 0.15286
O7 0.00030 -0.11835 -0.10048
O8 -0.08464 -0.02980 0.10974
O9 0.02962 -0.00785 0.00433
O10 -0.16278 0.03463 0.10930
O11 0.27167 0.18152 0.36786
O12 -0.06207 0.45356 -0.45388
O13 -0.00030 0.11835 0.10048
O14 0.08464 0.02980 -0.10974
O15 -0.02962 0.00785 -0.00433
O16 -0.27167 -0.18152 -0.36786
O17 0.06207 -0.45356 0.45388
O18 0.16278 -0.03463 -0.10930
O19 0.01889 -0.09551 -0.06499
O20 0.10917 -0.27623 0.44959
O21 -0.09360 -0.28323 -0.41638
O22 -0.13017 0.06394 0.07333
O23 0.08535 -0.01194 0.07730
O24 0.04471 0.20986 -0.15286
S1 0.36279 -0.34950 0.71065
S2 -0.42900 -0.27466 -0.08450
S3 0.07118 0.34522 -0.63410
S4 0.42900 0.27466 0.08450
S5 -0.07118 -0.34522 0.63410
S6 -0.36279 0.34950 -0.71065
Cr1 0.02387 -0.02723 -0.00224
Cr2 -0.02387 0.02723 0.00224
Ga1 -0.03038 0.00108 -0.00036
Ga2 0.03038 -0.00108 0.00036

strain xz +2%
stress -0.0209 -0.1068 -0.0918 -0.0077 3.0031 0.1718
ε∞ 2.771397 2.769100 2.736540 -0.001749 0.019502 0.002271
O1 -0.16321 -0.11243 -0.29982
O2 -0.34904 -0.01066 0.52121
O3 -0.15198 0.08860 -0.18896
O4 0.11335 -0.13556 -0.13385
O5 0.18773 0.08140 0.13257
O6 -0.03858 0.04015 0.00358
O7 -0.01369 -0.03390 -0.06025
O8 0.06502 0.04929 -0.05317
O9 0.09296 -0.06800 0.12713
O10 -0.44071 0.19530 0.50208
O11 -0.27669 -0.22610 -0.32898
O12 0.01669 0.09502 -0.14899
O13 0.01369 0.03390 0.06025
O14 -0.06502 -0.04929 0.05317
O15 -0.09296 0.06800 -0.12713
O16 0.27669 0.22610 0.32898
O17 -0.01669 -0.09502 0.14899
O18 0.44071 -0.19531 -0.50208
O19 0.34904 0.01066 -0.52121
O20 0.15198 -0.08860 0.18896
O21 0.16321 0.11243 0.29982
O22 -0.11335 0.13556 0.13385
O23 -0.18773 -0.08140 -0.13257
O24 0.03858 -0.04014 -0.00358
S1 -0.18143 -0.36167 -0.32675
S2 -0.10043 0.40729 0.79447
S3 0.56540 -0.07630 -0.47574
S4 0.10043 -0.40729 -0.79447
S5 -0.56540 0.07630 0.47574
S6 0.18143 0.36167 0.32674
Cr1 0.02529 0.02354 -0.00222
Cr2 -0.02529 -0.02354 0.00222
Ga1 -0.00377 -0.02584 -0.00027
Ga2 0.00377 0.02584 0.00027

strain xz -2%
stress -0.1459 0.0183 -0.0909 -0.0077 -2.9849 -0.1725
ε∞ 2.770353 2.770172 2.736552 0.002102 -0.019049 -0.002540
O1 0.16277 0.12503 0.31178
O2 0.33048 0.00803 -0.47991
O3 0.16169 -0.08934 0.19952
O4 -0.11268 0.13016 0.13324
O5 -0.19478 -0.08516 -0.13114
O6 0.03149 -0.04573 0.00017
O7 0.01842 0.03892 0.06630
O8 -0.07124 -0.04158 0.06801
O9 -0.10109 0.06908 -0.12074
O10 0.40490 -0.17654 -0.46418
O11 0.29298 0.25149 0.34882
O12 -0.01083 -0.09077 0.13901
O13 -0.01842 -0.03892 -0.06630
O14 0.07124 0.04158 -0.06801
O15 0.10109 -0.06908 0.12074
O16 -0.29298 -0.25149 -0.34882
O17 0.01083 0.09077 -0.13901
O18 -0.40490 0.17654 0.46418
O19 -0.33048 -0.00803 0.47991
O20 -0.16169 0.08934 -0.19952
O21 -0.16277 -0.12503 -0.31178
O22 0.11268 -0.13016 -0.13324
O23 0.19478 0.08516 0.13114
O24 -0.03149 0.04573 -0.00017
S1 0.17760 0.36769 0.33449
S2 0.04690 -0.43083 -0.78342
S3 -0.53909 0.05359 0.44035
S4 -0.04690 0.43083 0.78342
S5 0.53909 -0.05359 -0.44035
S6 -0.17760 -0.36769 -0.33449
Cr1 -0.02759 -0.02191 -0.00225
Cr2 0.02759 0.02191 0.00225
Ga1 0.00562 0.03307 -0.00027
Ga2 -0.00562 -0.03307 0.00027

strain xy +2%
stress -0.0802 -0.0717 -0.0412 -0.0621 0.1725 2.8425
ε∞ 2.774422 2.766361 2.736408 -0.000545 0.003862 0.020268
O1 -0.06846 -0.04419 -0.08930
O2 -0.05917 0.04823 0.00794
O3 0.01985 -0.00053 0.08216
O4 0.45315 -0.54706 -0.16661
O5 0.31537 0.12998 0.10849
O6 -0.19296 -0.28631 0.04617
O7 0.12012 0.11566 -0.00394
O8 -0.45699 -0.25626 0.04310
O9 -0.53637 0.45862 -0.04401
O10 -0.11308 0.15819 0.16473
O11 -0.24416 -0.11917 -0.22349
O12 0.06936 -0.10040 0.06487
O13 -0.12012 -0.11566 0.00394
O14 0.45699 0.25626 -0.04310
O15 0.53637 -0.45862 0.04401
O16 0.24416 0.11917 0.22349
O17 -0.06936 0.10040 -0.06487
O18 0.11308 -0.15819 -0.16473
O19 0.05917 -0.04823 -0.00794
O20 -0.01985 0.00053 -0.08216
O21 0.06846 0.04419 0.08930
O22 -0.45315 0.54706 0.16661
O23 -0.31537 -0.12998 -0.10849
O24 0.19296 0.28631 -0.04617
S1 0.62988 -0.37687 -0.35323
S2 0.47885 -0.62429 0.36776
S3 0.31918 -0.32536 -0.03245
S4 -0.47885 0.62429 -0.36776
S5 -0.31918 0.32536 0.03245
S6 -0.62988 0.37687 0.35323
Cr1 -0.00120 0.02291 0.00002
Cr2 0.00120 -0.02291 -0.00002
Ga1 0.04050 -0.01054 -0.00037
Ga2 -0.04050 0.01054 0.00037

strain xy -2%
stress -0.0794 -0.0709 -0.0417 0.0632 -0.1719 -2.8162
ε∞ 2.767292 2.773483 2.736402 0.000991 -0.003466 -0.020315
O1 0.06552 0.04682 0.09319
O2 0.05921 -0.05456 -0.00621
O3 -0.02182 0.00700 -0.08608
O4 -0.41571 0.50047 0.14966
O5 -0.32176 -0.13631 -0.11336
O6 0.19119 0.30368 -0.04763
O7 -0.12067 -0.12257 0.00152
O8 0.49254 0.27643 -0.04710
O9 0.48656 -0.42490 0.04087
O10 0.11030 -0.15814 -0.15803
O11 0.24805 0.13206 0.23190
O12 -0.06435 0.09969 -0.06769
O13 0.12067 0.12257 -0.00152
O14 -0.49254 -0.27643 0.04710
O15 -0.48656 0.42490 -0.04087
O16 -0.24805 -0.13206 -0.23190
O17 0.06435 -0.09969 0.06769
O18 -0.11030 0.15814 0.15803
O19 -0.05921 0.05456 0.00621
O20 0.02182 -0.00700 0.08609
O21 -0.06552 -0.04682 -0.09319
O22 0.41571 -0.50047 -0.14966
O23 0.32176 0.13631 0.11336
O24 -0.19119 -0.30368 0.04763
S1 -0.63015 0.32522 0.33973
S2 -0.43195 0.59171 -0.38100
S3 -0.31909 0.33028 0.02361
S4 0.43195 -0.59171 0.38100
S5 0.31909 -0.33028 -0.02361
S6 0.63015 -0.32522 -0.33973
Cr1 0.00159 -0.02246 0.00002
Cr2 -0.00159 0.02246 -0.00002
Ga1 -0.04195 0.01285 -0.00024
Ga2 0.04195 -0.01285 0.00024
```

For the strain xx, ε∞ xx has the slope (2.792089 − 2.749607)/0.02 = 2.1241. The slope of the inverse is −ε∞⁻¹ (slope) ε∞⁻¹. Here and for the indices, ε∞ is the unstrained one of the permittivity's run, from a mesh of 3×3×2, whose xx, yy, zz, yz, xz and xy are 2.7697, 2.7697, 2.7360, 0.0000, 0.0000, 0.0000. With the light's pairs xx, yy, zz, yz, xz and xy as rows and the strains as columns, and averaged over the symmetry, p with the atoms held is:

```
-0.276  -0.012   0.020  -0.015  -0.004  -0.023
-0.012  -0.276   0.020   0.015   0.004   0.023
 0.004   0.004  -0.271   0.000   0.000   0.000
-0.024   0.024   0.000  -0.128   0.013   0.005
-0.005   0.005   0.000  -0.013  -0.128  -0.024
 0.023  -0.023   0.000   0.004  -0.015  -0.132
```

The strain's forces shift the atoms by the inverse of the force constants times those forces, and the Raman tensors turn the shifts into a further change of ε∞, 4π/V times their product. That adds:

```
 0.318   0.201   0.156   0.003   0.008   0.022
 0.201   0.318   0.156  -0.003  -0.008  -0.022
 0.177   0.177   0.270   0.000   0.000   0.000
-0.001   0.001   0.000   0.087  -0.017  -0.024
 0.024  -0.024   0.000   0.017   0.087  -0.001
-0.022   0.022   0.000  -0.008   0.003   0.059
```

So the whole tensor is:

```
 0.042   0.189   0.175  -0.012   0.004  -0.001
 0.189   0.042   0.175   0.012  -0.004   0.001
 0.181   0.181  -0.001   0.000   0.000   0.000
-0.024   0.024   0.000  -0.040  -0.005  -0.019
 0.019  -0.019   0.000   0.005  -0.040  -0.024
 0.001  -0.001   0.000  -0.004  -0.012  -0.074
```

The strain xx was repeated from a mesh of 3×3×3, which returned these values of ε∞ for its two senses:

```
2.792056 2.771415 2.737705 0.001744 0.000409 -0.001824
2.749599 2.769624 2.738205 -0.001833 -0.000373 0.001725
```

Its largest entry is p₂₁ = 0.189. The entries with the atoms held miss the crystal's symmetry by up to 0.0005, the tests of the frequencies move the ions' part by up to 0.0002, and an error of 0% in every Raman tensor, half of the largest change that the finer mesh made in a tensor's square, by up to 0.0005. That repeat moves its column by up to 0.0004. In quadrature, and rounded up, that is ±0.001. The cutoff and the size of the strains weren't tested.

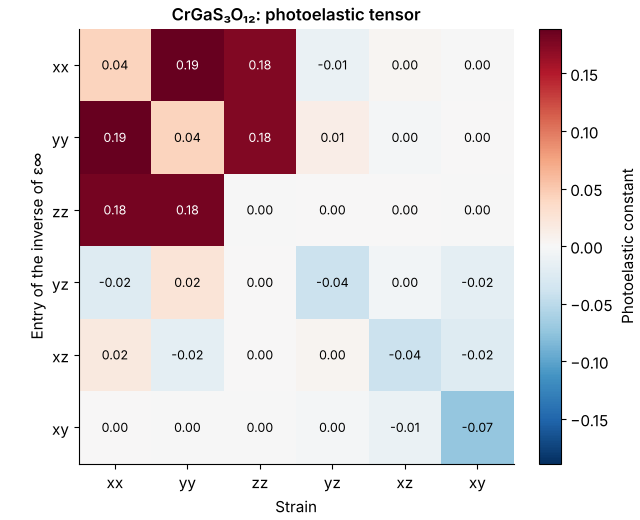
The photoelastic constants of ordering F1-1 (R-3), with the atoms free: the change of each entry of the inverse of ε∞ for each strain.

The same stresses and forces give the elastic constants in GPa, with the atoms free:

```
122.3   24.0   51.6   -7.3    7.3    0.0
 24.0  122.3   51.6    7.3   -7.3    0.0
 51.6   51.6  117.7    0.0    0.0    0.0
 -7.3    7.3    0.0   46.9    0.0   -7.3
  7.3   -7.3    0.0    0.0   46.9   -7.3
  0.0    0.0    0.0   -7.3   -7.3   49.2
```

Their inverse gives the strains for a pressure of 1 GPa as -0.5558, -0.5558, -0.3625, 0.0000, 0.0000, 0.0000%. Through p, ε∞ then changes by 0.01471, 0.01471 and 0.01505 along x, y and z, and over 2n that is 0.00442, 0.00442 and 0.00455 in the index for each GPa.

Sound bends light in proportion to n⁶p²/ρv³. The density ρ is 3298 kg/m³, and the speed v of a compression along each axis, taken as √(C/ρ) with that axis's own constant, is 6090, 6090 and 5975 m/s. With the light's polarisation as rows and the sound's direction as columns, the figures in 10⁻¹⁵ s³/kg are:

```
0.05  1.02  0.93
1.02  0.05  0.93
0.90  0.90  0.00
```

That leaves out the coupling to shear waves along an axis of low symmetry.

The error bars are numerical, and rounded up. They leave out the functional's own error, which is usually the larger, and all effects of temperature.

## Ordering F1-3 (R3)

It stands for 45% of the polymorph at 300 K. Its modes are its own, so what follows isn't averaged with other orderings.

The modes are from r²SCAN+rVV10 with a Hubbard U of 3.38 eV on Cr, and the response to a field from HSE06, in our DFT code. The log of the vibrations tells of the spins and the U.

A strain changes the refractive indices. The photoelastic tensor p is the slope of the inverse of ε∞ against the strain.

The relaxed cell was strained in each of the six ways, in both senses, with the atoms held at their fractional places. The stress in GPa, positive in tension, and the forces in eV/Å are from r²SCAN+rVV10 with a Hubbard U of 3.38 eV on Cr on a mesh of 4×4×4 k-points. ε∞ is from HSE06 on a mesh of 3×3×2. Shears are engineering strains, and tensors are listed as xx, yy, zz, yz, xz and xy. Our DFT code returned:

```
strain xx +1%
stress 3.6286 0.9143 1.0388 0.1309 0.0090 0.0031
ε∞ 2.790191 2.770163 2.755036 0.000586 -0.000775 0.001371
O1 0.04515 0.01210 0.08808
O2 -0.00559 0.02456 0.01557
O3 -0.03763 0.01430 0.01881
O4 0.03997 0.02616 0.03184
O5 -0.27889 -0.15598 -0.06034
O6 0.55685 -0.13583 -0.09574
O7 -0.49727 0.20180 -0.02089
O8 0.38867 0.18505 -0.01897
O9 -0.04001 0.02933 0.01538
O10 -0.08716 0.00298 -0.03836
O11 0.23397 0.04803 0.14662
O12 -0.12181 0.09008 0.10030
O13 0.47276 -0.20444 0.00170
O14 -0.39725 -0.19010 0.01912
O15 0.02634 -0.00296 -0.00423
O16 -0.21698 -0.02744 -0.12995
O17 0.12881 -0.08245 -0.11210
O18 0.08312 0.00263 0.03327
O19 0.01265 -0.01174 -0.02839
O20 0.04456 -0.02383 -0.02655
O21 -0.03803 -0.01413 -0.07838
O22 -0.03725 -0.02895 -0.02636
O23 0.25021 0.12858 0.04858
O24 -0.55447 0.12801 0.10743
S1 -0.02812 -0.21530 0.02375
S2 0.34369 -0.17413 -0.25241
S3 0.32088 -0.27342 0.05242
S4 -0.35060 0.15427 0.25462
S5 -0.28390 0.28799 -0.04637
S6 0.02587 0.21288 -0.01327
Cr1 0.00406 -0.02208 0.01608
Cr2 0.01221 0.00544 0.00700
Ga1 -0.01361 -0.01023 0.00013
Ga2 -0.00120 0.01882 -0.02836

strain xx -1%
stress -3.8779 -0.9860 -1.1086 -0.1372 -0.0116 0.0036
ε∞ 2.747747 2.768098 2.755668 -0.001019 0.000261 -0.002074
O1 -0.03771 -0.01389 -0.08608
O2 0.00509 -0.02603 -0.01514
O3 0.03868 -0.01350 -0.01698
O4 -0.04224 -0.02328 -0.03528
O5 0.29435 0.16818 0.06598
O6 -0.60920 0.15234 0.10451
O7 0.53927 -0.22398 0.02197
O8 -0.41811 -0.20497 0.02257
O9 0.04311 -0.03131 -0.01731
O10 0.09123 -0.00535 0.04115
O11 -0.24636 -0.05225 -0.15756
O12 0.12138 -0.09469 -0.10429
O13 -0.51375 0.22657 0.00007
O14 0.42700 0.21114 -0.02204
O15 -0.02790 0.00457 0.00643
O16 0.22900 0.03071 0.14040
O17 -0.12764 0.08598 0.11627
O18 -0.08825 0.00018 -0.03669
O19 -0.01176 0.01270 0.02801
O20 -0.04639 0.02283 0.02458
O21 0.02966 0.01652 0.07544
O22 0.04173 0.02486 0.02892
O23 -0.26533 -0.13870 -0.05503
O24 0.60455 -0.14404 -0.11854
S1 0.04554 0.23739 -0.02306
S2 -0.38729 0.19240 0.27840
S3 -0.35540 0.30327 -0.05412
S4 0.39532 -0.17228 -0.27891
S5 0.31706 -0.31953 0.04884
S6 -0.04470 -0.23430 0.01324
Cr1 -0.00281 0.02001 -0.01836
Cr2 -0.01289 -0.00580 -0.00443
Ga1 0.01472 0.01098 -0.00021
Ga2 0.00003 -0.01673 0.02732

strain yy +1%
stress 0.9147 3.6283 1.0388 -0.1304 -0.0094 0.0032
ε∞ 2.769683 2.790684 2.755033 -0.000999 0.000211 -0.002191
O1 -0.00614 0.00089 -0.00616
O2 -0.00086 -0.06420 0.06513
O3 0.00624 0.01283 0.06350
O4 -0.11575 0.56866 -0.11312
O5 -0.20335 -0.21654 -0.02465
O6 -0.00553 -0.09510 0.01356
O7 -0.04129 0.10971 0.00441
O8 0.15379 0.12872 0.00266
O9 0.03959 -0.64338 -0.03163
O10 -0.03260 -0.25156 0.17571
O11 0.04111 -0.02647 -0.00693
O12 -0.03506 0.13986 0.03974
O13 0.07566 -0.11306 0.00995
O14 -0.15511 -0.12854 -0.00834
O15 -0.02534 0.62732 0.01506
O16 -0.04620 0.00921 -0.00947
O17 0.01972 -0.13932 -0.02801
O18 0.03300 0.23493 -0.17128
O19 -0.00175 0.06328 -0.05939
O20 -0.00467 -0.01293 -0.06285
O21 -0.01434 -0.00134 -0.01109
O22 0.11293 -0.53873 0.11166
O23 0.20790 0.22884 0.03982
O24 0.02782 0.08992 -0.02186
S1 -0.27314 0.22744 -0.14161
S2 -0.18199 0.41664 0.13580
S3 -0.19243 0.00027 -0.17038
S4 0.16266 -0.39110 -0.12560
S5 0.17284 0.00523 0.17687
S6 0.28359 -0.24993 0.14367
Cr1 -0.00356 0.02300 0.01609
Cr2 -0.01214 -0.00551 0.00699
Ga1 0.01360 0.01024 0.00014
Ga2 0.00085 -0.01930 -0.02838

strain yy -1%
stress -0.9853 -3.8788 -1.1085 0.1378 0.0112 0.0036
ε∞ 2.767636 2.748197 2.755671 0.000632 -0.000788 0.001308
O1 0.00568 -0.00221 0.00765
O2 -0.00112 0.06260 -0.06476
O3 -0.00935 -0.00630 -0.06110
O4 0.13027 -0.62337 0.12705
O5 0.21615 0.22104 0.02180
O6 0.00347 0.09578 -0.01368
O7 0.04459 -0.11201 -0.00396
O8 -0.16094 -0.12941 -0.00447
O9 -0.04412 0.71378 0.03573
O10 0.03580 0.26408 -0.19009
O11 -0.04120 0.03395 0.01117
O12 0.03758 -0.14258 -0.04175
O13 -0.07946 0.11430 -0.00984
O14 0.16116 0.12961 0.01146
O15 0.02972 -0.69887 -0.01724
O16 0.04643 -0.01642 0.00593
O17 -0.02130 0.14231 0.02939
O18 -0.03678 -0.24544 0.18462
O19 0.00483 -0.06236 0.05860
O20 0.00763 0.00629 0.06023
O21 0.01430 0.00315 0.00921
O22 -0.12532 0.59011 -0.12655
O23 -0.22065 -0.23234 -0.03925
O24 -0.02730 -0.09155 0.02118
S1 0.29256 -0.26984 0.15695
S2 0.19078 -0.48225 -0.14355
S3 0.20188 -0.00096 0.18773
S4 -0.17003 0.45766 0.13357
S5 -0.18247 -0.00526 -0.19284
S6 -0.30392 0.29458 -0.15749
Cr1 0.00334 -0.01905 -0.01837
Cr2 0.01297 0.00574 -0.00443
Ga1 -0.01474 -0.01097 -0.00022
Ga2 -0.00043 0.01621 0.02734

strain zz +1%
stress 1.0311 1.0311 3.5603 -0.0002 0.0000 0.0000
ε∞ 2.767223 2.767726 2.776090 -0.000193 -0.000265 -0.000433
O1 0.19755 0.00765 0.45894
O2 -0.09214 -0.17497 0.45891
O3 -0.10545 0.16721 0.45894
O4 0.00598 0.01682 -0.00250
O5 -0.01756 -0.00323 -0.00251
O6 0.01158 -0.01359 -0.00251
O7 0.04775 0.02300 0.06991
O8 -0.00395 -0.05286 0.06990
O9 -0.04380 0.02985 0.06991
O10 -0.04609 -0.16981 0.24469
O11 0.17008 0.04495 0.24471
O12 -0.12401 0.12479 0.24473
O13 -0.04152 -0.02743 -0.06643
O14 -0.00300 0.04968 -0.06642
O15 0.04453 -0.02223 -0.06643
O16 -0.17017 -0.05105 -0.24269
O17 0.12932 -0.12181 -0.24269
O18 0.04086 0.17293 -0.24267
O19 0.08426 0.17562 -0.47124
O20 0.10994 -0.16070 -0.47126
O21 -0.19416 -0.01479 -0.47125
O22 -0.00906 -0.01481 -0.00163
O23 0.01736 -0.00044 -0.00163
O24 -0.00830 0.01526 -0.00163
S1 0.36860 -0.02268 0.16868
S2 -0.20393 -0.30790 0.16865
S3 -0.16468 0.33054 0.16870
S4 0.20415 0.29490 -0.16014
S5 0.15331 -0.32423 -0.16019
S6 -0.35745 0.02937 -0.16018
Cr1 0.00000 0.00000 -0.08051
Cr2 0.00000 0.00000 0.08065
Ga1 0.00000 0.00001 -0.07986
Ga2 0.00000 -0.00001 0.08705

strain zz -1%
stress -1.1165 -1.1165 -3.7593 0.0002 0.0001 0.0000
ε∞ 2.770131 2.770618 2.735179 -0.000187 -0.000262 -0.000418
O1 -0.21612 -0.00944 -0.49715
O2 0.09986 0.19196 -0.49712
O3 0.11629 -0.18240 -0.49715
O4 -0.00610 -0.01652 0.00051
O5 0.01736 0.00298 0.00051
O6 -0.01125 0.01354 0.00050
O7 -0.05097 -0.02315 -0.07404
O8 0.00543 0.05573 -0.07403
O9 0.04554 -0.03255 -0.07403
O10 0.05117 0.18166 -0.25897
O11 -0.18288 -0.04650 -0.25900
O12 0.13172 -0.13511 -0.25898
O13 0.04445 0.02690 0.07099
O14 0.00108 -0.05195 0.07098
O15 -0.04553 0.02503 0.07098
O16 0.18277 0.05234 0.25645
O17 -0.13674 0.13209 0.25644
O18 -0.04605 -0.18449 0.25642
O19 -0.09085 -0.19316 0.50996
O20 -0.12184 0.17519 0.51000
O21 0.21266 0.01785 0.51000
O22 0.01069 0.01374 0.00313
O23 -0.01724 0.00239 0.00313
O24 0.00655 -0.01613 0.00313
S1 -0.40051 0.02675 -0.19291
S2 0.22342 0.33351 -0.19286
S3 0.17711 -0.36021 -0.19292
S4 -0.22379 -0.31978 0.18505
S5 -0.16504 0.35367 0.18511
S6 0.38882 -0.03393 0.18509
Cr1 -0.00001 -0.00001 0.07614
Cr2 0.00001 0.00002 -0.07839
Ga1 0.00000 -0.00001 0.08079
Ga2 0.00000 0.00001 -0.08773

strain yz +2%
stress 0.2278 -0.3465 -0.0852 3.0056 0.0123 -0.0210
ε∞ 2.771641 2.766731 2.755670 0.019413 -0.001026 0.000113
O1 0.00618 0.10110 0.05450
O2 0.11462 0.28200 -0.47503
O3 -0.09050 0.27198 0.39130
O4 0.04469 -0.22040 0.15044
O5 -0.12698 -0.06644 -0.07457
O6 0.08765 0.01011 -0.08277
O7 0.08097 -0.02805 0.11144
O8 -0.03086 0.00085 -0.00523
O9 0.00975 -0.11047 -0.12189
O10 0.06879 0.50696 -0.49560
O11 0.15854 0.04674 0.11326
O12 -0.26187 0.17459 0.35605
O13 -0.09049 0.02829 -0.11114
O14 -0.01533 -0.05712 0.04080
O15 0.01053 0.05452 0.08791
O16 -0.18784 -0.10228 -0.17282
O17 0.23078 -0.17058 -0.33487
O18 -0.04499 -0.53256 0.53448
O19 -0.08882 -0.25414 0.44199
O20 0.06887 -0.22533 -0.32710
O21 -0.02456 -0.10332 -0.08640
O22 -0.07245 0.23958 -0.16257
O23 0.14748 0.12376 0.10440
O24 -0.05696 -0.01400 0.06323
S1 0.42989 -0.29574 -0.05067
S2 -0.05895 0.36316 -0.63788
S3 -0.36947 -0.43484 0.69589
S4 0.08272 -0.32789 0.67445
S5 0.35418 0.43118 -0.75406
S6 -0.39296 0.27620 0.07320
Cr1 0.04496 0.00924 -0.00168
Cr2 0.02046 0.02585 -0.00073
Ga1 -0.02459 0.00744 0.00205
Ga2 -0.02340 -0.01040 -0.00034

strain yz -2%
stress -0.3084 0.1897 -0.0846 -2.9831 0.0123 0.0206
ε∞ 2.765930 2.772411 2.755644 -0.019830 0.000464 -0.000911
O1 -0.00914 -0.09709 -0.05436
O2 -0.10788 -0.26854 0.44595
O3 0.09549 -0.28111 -0.42030
O4 -0.03969 0.20858 -0.15276
O5 0.13248 0.06209 0.06771
O6 -0.08501 -0.00857 0.07837
O7 -0.08108 0.02490 -0.11621
O8 0.03260 0.01077 -0.00772
O9 -0.00242 0.11665 0.10847
O10 -0.06113 -0.46068 0.45275
O11 -0.16602 -0.03722 -0.10898
O12 0.27480 -0.18184 -0.36880
O13 0.08821 -0.02596 0.11466
O14 0.01098 0.04214 -0.02511
O15 -0.01976 -0.05541 -0.07223
O16 0.19704 0.09834 0.17197
O17 -0.24217 0.17809 0.34526
O18 0.03924 0.48652 -0.49159
O19 0.08603 0.24288 -0.41341
O20 -0.07165 0.22946 0.35250
O21 0.02845 0.09952 0.08875
O22 0.06769 -0.22865 0.16473
O23 -0.15531 -0.12415 -0.10130
O24 0.05266 0.01124 -0.05871
S1 -0.43704 0.29157 0.07063
S2 0.08056 -0.34360 0.61325
S3 0.38789 0.37924 -0.67689
S4 -0.10513 0.30837 -0.65046
S5 -0.37003 -0.37520 0.73665
S6 0.39868 -0.27189 -0.09211
Cr1 -0.04746 0.00020 -0.00150
Cr2 -0.02323 -0.02682 -0.00071
Ga1 0.02561 -0.00671 0.00204
Ga2 0.02575 0.00291 -0.00049

strain xz +2%
stress -0.0577 -0.0609 -0.0844 -0.0112 2.9822 0.2682
ε∞ 2.768566 2.769846 2.755704 0.000645 0.019362 0.002414
O1 0.32686 -0.01037 0.48093
O2 0.16119 0.09482 -0.20747
O3 0.15850 -0.11451 -0.30198
O4 0.03105 0.04448 0.00211
O5 -0.11371 -0.12583 -0.13519
O6 -0.19336 0.08973 0.12629
O7 -0.07315 0.04009 -0.07519
O8 -0.09576 -0.06895 0.12831
O9 0.01957 -0.03373 -0.06865
O10 -0.01146 0.09013 -0.14072
O11 0.40960 0.18034 0.46389
O12 0.29934 -0.25366 -0.34864
O13 0.00110 -0.02750 0.03702
O14 0.07471 0.04539 -0.10765
O15 -0.03554 0.07614 0.08796
O16 -0.40559 -0.18528 -0.47476
O17 -0.35911 0.24682 0.40802
O18 -0.01556 -0.04223 0.09280
O19 -0.13859 -0.05838 0.14997
O20 -0.15923 0.10322 0.30346
O21 -0.27870 0.00428 -0.42564
O22 -0.00041 -0.08792 0.02632
O23 0.10528 0.13230 0.13144
O24 0.24907 -0.07464 -0.15288
S1 0.03520 0.45117 0.75248
S2 -0.57542 -0.04621 -0.41419
S3 0.17630 -0.37018 -0.33088
S4 0.54791 0.04128 0.46191
S5 -0.16468 0.32317 0.33932
S6 -0.00770 -0.44476 -0.80769
Cr1 0.00577 -0.05093 -0.00159
Cr2 0.02774 -0.02133 -0.00074
Ga1 0.00656 0.02474 0.00206
Ga2 -0.00782 0.02832 -0.00042

strain xz -2%
stress -0.0993 -0.0196 -0.0854 -0.0112 -3.0067 -0.2679
ε∞ 2.769703 2.768707 2.755697 -0.001057 -0.020003 -0.003226
O1 -0.34282 0.00860 -0.51971
O2 -0.15652 -0.09298 0.19790
O3 -0.15597 0.10614 0.29237
O4 -0.03882 -0.04127 -0.00884
O5 0.11706 0.13207 0.13299
O6 0.18468 -0.08456 -0.13094
O7 0.06702 -0.04820 0.05919
O8 0.08739 0.06837 -0.13612
O9 -0.01402 0.02780 0.06131
O10 0.01677 -0.09451 0.14932
O11 -0.44488 -0.19959 -0.50242
O12 -0.28253 0.22874 0.32720
O13 0.01233 0.03483 -0.01727
O14 -0.06758 -0.04489 0.11523
O15 0.03085 -0.07045 -0.08040
O16 0.43915 0.20269 0.51057
O17 0.33746 -0.22402 -0.38346
O18 0.01160 0.04447 -0.10073
O19 0.13458 0.05817 -0.14099
O20 0.15547 -0.09573 -0.29132
O21 0.28815 -0.00064 0.46088
O22 0.00740 0.08737 -0.02196
O23 -0.10755 -0.13515 -0.12802
O24 -0.23690 0.07027 0.15488
S1 -0.08956 -0.43594 -0.76290
S2 0.59417 0.07437 0.44837
S3 -0.17357 0.36698 0.32146
S4 -0.56691 -0.06731 -0.49412
S5 0.16176 -0.32052 -0.33016
S6 0.06214 0.42739 0.81840
Cr1 -0.00329 0.04147 -0.00159
Cr2 -0.02494 0.02233 -0.00069
Ga1 -0.00758 -0.02547 0.00203
Ga2 0.00548 -0.02084 -0.00041

strain xy +2%
stress -0.0720 -0.0696 -0.0350 -0.0216 0.2689 2.7887
ε∞ 2.765582 2.773000 2.755544 0.000771 0.001266 0.019717
O1 0.05904 0.05084 0.00277
O2 -0.02259 -0.00543 0.08250
O3 0.06543 -0.04260 -0.08379
O4 0.19444 -0.29553 0.04162
O5 -0.41232 -0.50294 -0.14765
O6 -0.33113 0.14182 0.11258
O7 0.49968 -0.27687 0.04419
O8 0.49387 0.43805 -0.04252
O9 -0.12427 0.12818 0.00146
O10 -0.06407 -0.09382 0.05819
O11 0.11388 0.15951 0.15982
O12 0.24660 -0.13049 -0.22633
O13 -0.47704 0.28144 -0.03120
O14 -0.46347 -0.38179 0.00752
O15 0.10682 -0.09157 0.02338
O16 -0.10720 -0.16538 -0.16878
O17 -0.20773 0.12656 0.20122
O18 0.08794 0.06209 -0.02382
O19 0.01123 -0.01264 -0.06285
O20 -0.05461 0.01793 0.05625
O21 -0.05499 -0.05122 0.00325
O22 -0.21301 0.33328 -0.07160
O23 0.40221 0.50315 0.15489
O24 0.28155 -0.13044 -0.09336
S1 -0.43331 -0.63089 0.37369
S2 -0.30049 -0.33689 -0.03061
S3 -0.63920 -0.32667 -0.32713
S4 0.33700 0.31067 0.03655
S5 0.62004 0.34449 0.31753
S6 0.40261 0.58029 -0.36823
Cr1 -0.04314 -0.00876 -0.00068
Cr2 0.01113 -0.02492 0.00159
Ga1 -0.02117 0.02829 0.00010
Ga2 0.03629 0.00227 -0.00049

strain xy -2%
stress -0.0728 -0.0704 -0.0345 0.0195 -0.2672 -2.8157
ε∞ 2.772508 2.766139 2.755544 -0.001139 -0.001878 -0.020701
O1 -0.05719 -0.04924 -0.00305
O2 0.01560 0.00021 -0.07740
O3 -0.06521 0.04391 0.08201
O4 -0.19693 0.27535 -0.04336
O5 0.45199 0.55047 0.16133
O6 0.32179 -0.13337 -0.11067
O7 -0.46486 0.25656 -0.04150
O8 -0.54336 -0.47078 0.04470
O9 0.12443 -0.12172 -0.00003
O10 0.06856 0.09445 -0.05678
O11 -0.11651 -0.16008 -0.16819
O12 -0.24228 0.11828 0.21671
O13 0.43905 -0.26116 0.02863
O14 0.51366 0.41450 -0.00672
O15 -0.10668 0.08743 -0.02229
O16 0.10781 0.16360 0.17560
O17 0.20435 -0.11300 -0.19172
O18 -0.09101 -0.06368 0.02463
O19 -0.00314 0.01974 0.05585
O20 0.05374 -0.02187 -0.05638
O21 0.05450 0.05125 -0.00286
O22 0.21401 -0.31191 0.06931
O23 -0.43942 -0.54668 -0.17006
O24 -0.27494 0.12062 0.08997
S1 0.47919 0.65409 -0.36169
S2 0.29534 0.33666 0.03821
S3 0.64454 0.38053 0.33995
S4 -0.32938 -0.31170 -0.04262
S5 -0.62513 -0.40066 -0.32929
S6 -0.44862 -0.60339 0.35721
Cr1 0.04102 0.00496 -0.00053
Cr2 -0.01135 0.02526 0.00159
Ga1 0.02124 -0.02835 0.00008
Ga2 -0.03481 -0.00028 -0.00061
```

For the strain xx, ε∞ xx has the slope (2.790191 − 2.747747)/0.02 = 2.1222. The slope of the inverse is −ε∞⁻¹ (slope) ε∞⁻¹. Here and for the indices, ε∞ is the unstrained one of the permittivity's run, from a mesh of 3×3×2, whose xx, yy, zz, yz, xz and xy are 2.7686, 2.7686, 2.7551, 0.0000, 0.0000, 0.0000. With the light's pairs xx, yy, zz, yz, xz and xy as rows and the strains as columns, and averaged over the symmetry, p with the atoms held is:

```
-0.277  -0.013   0.019  -0.018   0.004   0.023
-0.013  -0.277   0.019   0.018  -0.004  -0.023
 0.004   0.004  -0.269   0.000   0.000   0.000
-0.010   0.010   0.000  -0.129  -0.005  -0.006
 0.006  -0.006   0.000   0.005  -0.129  -0.010
-0.023   0.023   0.000  -0.004  -0.018  -0.132
```

The strain's forces shift the atoms by the inverse of the force constants times those forces, and the Raman tensors turn the shifts into a further change of ε∞, 4π/V times their product. That adds:

```
 0.324   0.204   0.153   0.007  -0.004  -0.023
 0.204   0.324   0.153  -0.007   0.004   0.023
 0.182   0.182   0.265   0.000   0.000   0.000
-0.004   0.004   0.000   0.084   0.014   0.005
-0.005   0.005   0.000  -0.014   0.084  -0.004
 0.023  -0.023   0.000   0.004   0.007   0.060
```

So the whole tensor is:

```
 0.047   0.190   0.171  -0.012  -0.001   0.000
 0.190   0.047   0.171   0.012   0.001   0.000
 0.186   0.186  -0.005   0.000   0.000   0.000
-0.015   0.015   0.000  -0.045   0.008  -0.002
 0.002  -0.002   0.000  -0.008  -0.045  -0.015
 0.000   0.000   0.000   0.001  -0.012  -0.072
```

The strain yy was repeated from a mesh of 3×3×3, which returned these values of ε∞ for its two senses:

```
2.770441 2.790965 2.756814 -0.000766 0.000483 -0.001754
2.768368 2.748442 2.757363 0.000796 -0.000503 0.001702
```

Its largest entry is p₂₁ = 0.190. The entries with the atoms held miss the crystal's symmetry by up to 0.0003, the tests of the frequencies move the ions' part by up to 0.0002, and an error of 0% in every Raman tensor, half of the largest change that the finer mesh made in a tensor's square, by up to 0.0008. That repeat moves its column by up to 0.0006. In quadrature, and rounded up, that is ±0.002. The cutoff and the size of the strains weren't tested.

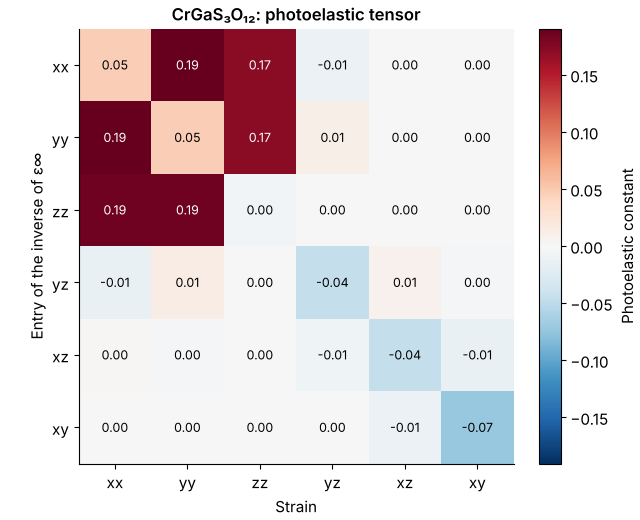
The photoelastic constants of ordering F1-3 (R3), with the atoms free: the change of each entry of the inverse of ε∞ for each strain.

The same stresses and forces give the elastic constants in GPa, with the atoms free:

```
122.8   24.7   51.7   -7.0   -3.3    0.0
 24.7  122.8   51.7    7.0    3.3    0.0
 51.7   51.7  118.9    0.0    0.0    0.0
 -7.0    7.0    0.0   48.6    0.0    3.3
 -3.3    3.3    0.0    0.0   48.6   -7.0
  0.0    0.0    0.0    3.3   -7.0   49.1
```

Their inverse gives the strains for a pressure of 1 GPa as -0.5509, -0.5509, -0.3617, 0.0000, 0.0000, 0.0000%. Through p, ε∞ then changes by 0.01477, 0.01477 and 0.01542 along x, y and z, and over 2n that is 0.00444, 0.00444 and 0.00465 in the index for each GPa.

Sound bends light in proportion to n⁶p²/ρv³. The density ρ is 3302 kg/m³, and the speed v of a compression along each axis, taken as √(C/ρ) with that axis's own constant, is 6100, 6100 and 6002 m/s. With the light's polarisation as rows and the sound's direction as columns, the figures in 10⁻¹⁵ s³/kg are:

```
0.06  1.03  0.87
1.03  0.06  0.87
0.97  0.97  0.00
```

That leaves out the coupling to shear waves along an axis of low symmetry.

The error bars are numerical, and rounded up. They leave out the functional's own error, which is usually the larger, and all effects of temperature.

```
Our DFT code, r²SCAN+rVV10+U with spin, the stress and forces of a strained cell: 34 atoms (R-3 at rest), 4×4×4 k-points, 500 eV, 9 s (median of 12 runs) on one NVIDIA GB200 GPU
Our DFT code, HSE06 with spin, ε∞ of a strained cell: 34 atoms (R-3 at rest), 3×3×2 k-points, 500 eV, 69 s (median of 12 runs) on one NVIDIA GB200 GPU
Our DFT code, HSE06 with spin, ε∞ of a strained cell, from a finer mesh: 34 atoms (R-3 at rest), 3×3×3 k-points, 500 eV, 95 s (median of 2 runs) on one NVIDIA GB200 GPU
```
